# The orderings of ZrTa2In3F23 on framework F3

The nominal charges in ZrTa2In3F23 are Zr +4, Ta +5, In +3 and F -1. This lists ways in which its elements can be arranged on one framework, each relaxed, atoms and cell together. These energies come from a learned interatomic potential, not from DFT, and are for static structures at zero pressure.

Framework F3 was taken from state S5. In its cell of 58 atoms, Zr and In share sites, which gives 28 arrangements. With the shared sites taken as alike it has space group P1, and 1 symmetry operations map the cell on itself. Symmetry leaves 28 distinct ones, and all were relaxed.

The mean cell, in Å and degrees: a 5.365, b 9.757, c 16.368, α 87.8, β 86.0, γ 86.8
Its other atoms, in fractional coordinates:
Ta 0.722 0.280 0.120
Ta 0.827 0.693 0.391
Ta 0.241 0.758 0.106
Ta 0.335 0.198 0.396
F 0.751 0.120 0.048
F 0.521 0.375 0.030
F 0.479 0.534 0.874
F 0.687 0.813 0.885
F 0.939 0.572 0.921
F 0.002 0.341 0.046
F 0.693 0.445 0.170
F 0.420 0.218 0.161
F 0.061 0.258 0.341
F 0.297 0.360 0.464
F 0.313 0.978 0.762
F 0.114 0.385 0.615
F 0.530 0.503 0.702
F 0.060 0.647 0.644
F 0.113 0.783 0.362
F 0.918 0.188 0.192
F 0.010 0.603 0.483
F 0.582 0.759 0.734
F 0.938 0.459 0.770
F 0.101 0.736 0.785
F 0.915 0.535 0.336
F 0.528 0.607 0.442
F 0.638 0.418 0.565
F 0.426 0.912 0.035
F 0.974 0.821 0.028
F 0.053 0.040 0.912
F 0.208 0.316 0.901
F 0.548 0.102 0.896
F 0.126 0.919 0.153
F 0.133 0.682 0.205
F 0.401 0.671 0.000
F 0.646 0.770 0.308
F 0.719 0.851 0.461
F 0.596 0.125 0.468
F 0.488 0.699 0.588
F 0.939 0.939 0.670
F 0.808 0.177 0.607
F 0.561 0.730 0.137
F 0.093 0.578 0.081
F 0.558 0.292 0.327
F 0.952 0.203 0.760
F 0.480 0.967 0.606
F 0.479 0.253 0.739
F 0.390 0.039 0.339
F 0.099 0.108 0.475
F 0.115 0.857 0.539
The shared sites:
1 0.241 0.486 0.969
2 0.315 0.533 0.554
3 0.780 0.639 0.806
4 0.266 0.821 0.673
5 0.739 0.958 0.963
6 0.824 0.994 0.551
7 0.254 0.153 0.821
8 0.779 0.346 0.678

Each line gives the elements on the shared sites in that order, the space group before relaxing if it isn't P1, the number of arrangements that symmetry makes the same as this one, the relaxed volume in Å³/atom, and the energy in meV per atom above the lowest state of ZrTa2In3F23 that the search found. 

In In In Zr Zr In In In, ×1, 14.65, +20.4
In Zr In Zr In In In In, ×1, 14.73, +4.4
In In In In Zr In Zr In, ×1, 14.68, +29.3
In Zr In In In Zr In In, ×1, 14.60, +12.5
Zr In In In In In In Zr, ×1, 14.62, +25.6
In In In In Zr Zr In In, ×1, 14.54, +28.6
In Zr In In In In Zr In, ×1, 14.62, +14.3
In In Zr In In In In Zr, ×1, 14.58, +11.9
In In Zr In In Zr In In, ×1, 14.64, +11.3
In In In In Zr In In Zr, ×1, 14.58, +29.8
Zr In In In In Zr In In, ×1, 14.60, +24.1
In In Zr In In In Zr In, ×1, 14.59, +18.0
In Zr In In In In In Zr, ×1, 14.69, +12.9
Zr In In In In In Zr In, ×1, 14.61, +37.3
Zr In In Zr In In In In, ×1, 14.71, +15.4
In In Zr Zr In In In In, ×1, 14.67, +3.9
Zr In Zr In In In In In, ×1, 14.88, +22.9
In In In In In Zr Zr In, ×1, 14.56, +20.4
In Zr In In Zr In In In, ×1, 14.66, +31.0
In In In Zr In In Zr In, ×1, 14.57, +10.8
In In In Zr In Zr In In, ×1, 14.83, +12.2
In In In Zr In In In Zr, ×1, 14.69, +1.3
Zr Zr In In In In In In, ×1, 14.72, +27.5
In In In In In In Zr Zr, ×1, 14.44, +18.1
In Zr Zr In In In In In, ×1, 14.56, +15.0
In In Zr In Zr In In In, ×1, 14.74, +27.0
In In In In In Zr In Zr, ×1, 14.65, +12.5
Zr In In In Zr In In In, ×1, 14.80, +33.9

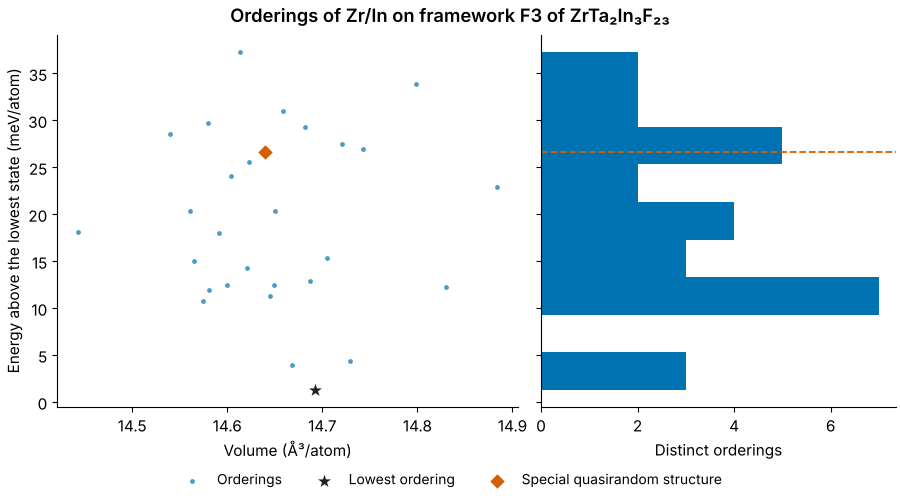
The 28 distinct orderings of Zr/In in the 58-atom cell of framework F3 lie from +1.3 to +37.3 meV/atom once relaxed. The special quasirandom structure lies at +26.7. The mean over all arrangements is +19.0.
